# The orderings of CsRbTlCoCl6 on framework F2

The nominal charges in CsRbTlCoCl6 are Cs +1, Rb +1, Tl +1, Co +3 and Cl -1. This lists ways in which its elements can be arranged on one framework, each relaxed, atoms and cell together. These energies come from a learned interatomic potential, not from DFT, and are for static structures at zero pressure.

Framework F2 was taken from state S32. In its cell of 40 atoms, Rb, Cs and Tl share sites, which gives 34650 arrangements. With the shared sites taken as alike it has space group P1, and 1 symmetry operations map the cell on itself. 1042 distinct ones were relaxed. A lattice cluster expansion proposed most of them, by importance sampling, but every energy is the potential's own. In 194 the atoms left the framework as they relaxed.

The mean cell, in Å and degrees: a 7.003, b 13.387, c 13.624, α 84.5, β 76.4, γ 90.0
Its other atoms, in fractional coordinates:
Co 0.220 0.589 0.686
Co 0.773 0.425 0.319
Co 0.637 0.035 0.752
Co 0.516 0.002 0.991
Cl 0.295 0.367 0.928
Cl 0.543 0.577 0.683
Cl 0.105 0.431 0.702
Cl 0.943 0.349 0.186
Cl 0.718 0.393 0.942
Cl 0.792 0.331 0.464
Cl 0.456 0.423 0.310
Cl 0.709 0.622 0.075
Cl 0.273 0.610 0.065
Cl 0.184 0.671 0.543
Cl 0.873 0.585 0.318
Cl 0.082 0.680 0.814
Cl 0.811 0.941 0.873
Cl 0.929 0.122 0.657
Cl 0.698 0.884 0.643
Cl 0.462 0.844 0.093
Cl 0.343 0.943 0.868
Cl 0.558 0.846 0.378
Cl 0.015 0.869 0.332
Cl 0.220 0.064 0.094
Cl 0.703 0.063 0.103
Cl 0.441 0.122 0.653
Cl 0.316 0.125 0.371
Cl 0.578 0.155 0.881
The shared sites:
1 0.579 0.718 0.868
2 0.352 0.652 0.281
3 0.432 0.281 0.133
4 0.652 0.346 0.715
5 0.071 0.160 0.879
6 0.785 0.086 0.440
7 0.968 0.842 0.084
8 0.182 0.912 0.658
9 0.005 0.494 0.001
10 0.240 0.294 0.517
11 0.381 0.973 0.259
12 0.773 0.713 0.502

Each line gives the elements on the shared sites in that order, the space group before relaxing if it isn't P1, the number of arrangements that symmetry makes the same as this one, the relaxed volume in Å³/atom, and the energy in meV per atom above the lowest state of CsRbTlCoCl6 that the search found. These are the 100 lowest of the 1042, in no order.

Rb Cs Rb Cs Cs Rb Cs Rb Tl Tl Tl Tl, ×1, 30.32, +4.0
Cs Rb Tl Rb Cs Cs Cs Rb Tl Tl Tl Rb, ×1, 30.13, +4.3
Rb Rb Cs Rb Cs Rb Cs Cs Tl Tl Tl Tl, ×1, 30.08, +1.8
Cs Cs Rb Rb Rb Cs Rb Cs Tl Tl Tl Tl, ×1, 30.20, +4.5
Cs Tl Cs Rb Cs Rb Cs Rb Tl Tl Tl Rb, ×1, 30.12, +3.7
Rb Tl Rb Rb Cs Cs Cs Cs Tl Rb Tl Tl, ×1, 29.99, +2.4
Cs Cs Rb Rb Cs Tl Cs Rb Tl Rb Tl Tl, ×1, 30.33, +4.4
Cs Rb Rb Rb Rb Cs Cs Cs Tl Tl Tl Tl, ×1, 30.05, +2.2
Cs Rb Tl Rb Cs Cs Rb Cs Tl Rb Tl Tl, ×1, 30.12, +4.2
Cs Rb Cs Tl Cs Rb Cs Tl Tl Rb Tl Rb, ×1, 29.63, +2.7
Cs Rb Tl Rb Rb Cs Cs Cs Tl Rb Tl Tl, ×1, 30.09, +4.3
Cs Rb Rb Rb Cs Cs Rb Cs Tl Tl Tl Tl, ×1, 30.09, +2.3
Rb Rb Rb Cs Cs Cs Cs Tl Tl Rb Tl Tl, ×1, 30.28, +4.6
Rb Cs Rb Rb Cs Cs Cs Tl Tl Tl Tl Rb, ×1, 30.24, +3.8
Rb Rb Cs Tl Cs Cs Cs Tl Tl Rb Tl Rb, ×1, 30.13, +4.7
Rb Tl Cs Rb Cs Cs Cs Rb Tl Tl Tl Rb, ×1, 30.03, +2.6
Rb Cs Rb Rb Cs Rb Cs Cs Tl Tl Tl Tl, ×1, 30.21, +2.7
Cs Tl Rb Rb Cs Rb Cs Cs Tl Rb Tl Tl, ×1, 30.12, +3.3
Rb Cs Tl Rb Cs Rb Cs Cs Tl Rb Tl Tl, ×1, 30.23, +4.6
Rb Rb Cs Cs Cs Rb Cs Rb Tl Tl Tl Tl, ×1, 30.19, +3.3
Rb Tl Cs Rb Cs Cs Rb Cs Tl Rb Tl Tl, ×1, 30.07, +4.1
Rb Tl Cs Rb Rb Cs Cs Cs Tl Rb Tl Tl, ×1, 30.03, +4.3
Cs Rb Cs Rb Cs Tl Cs Rb Tl Rb Tl Tl, ×1, 30.28, +3.4
Cs Rb Cs Rb Cs Rb Cs Tl Tl Tl Tl Rb, ×1, 30.15, +4.4
Rb Tl Rb Cs Cs Cs Cs Rb Tl Rb Tl Tl, ×1, 30.21, +4.8
Cs Rb Cs Rb Rb Cs Rb Cs Tl Tl Tl Tl, ×1, 30.12, +4.0
Rb Cs Rb Rb Rb Cs Cs Cs Tl Tl Tl Tl, ×1, 30.14, +2.6
Rb Cs Tl Rb Cs Cs Rb Cs Tl Rb Tl Tl, ×1, 30.21, +4.5
Cs Tl Rb Rb Rb Cs Cs Cs Tl Rb Tl Tl, ×1, 30.05, +4.2
Rb Rb Cs Cs Cs Cs Rb Rb Tl Tl Tl Tl, ×1, 30.22, +3.8
Cs Tl Rb Rb Cs Cs Rb Cs Tl Rb Tl Tl, ×1, 30.08, +4.2
Rb Cs Tl Rb Rb Cs Cs Cs Tl Rb Tl Tl, ×1, 30.17, +4.6
Rb Cs Rb Rb Cs Cs Rb Cs Tl Tl Tl Tl, ×1, 30.17, +2.6
Rb Tl Rb Cs Cs Rb Cs Cs Tl Tl Tl Rb, ×1, 30.21, +4.7
Rb Rb Tl Rb Cs Cs Cs Cs Tl Rb Tl Tl, ×1, 30.02, +2.4
Rb Rb Rb Rb Cs Cs Cs Cs Tl Tl Tl Tl, ×1, 30.00, +0.4
Tl Rb Rb Rb Cs Cs Cs Cs Tl Tl Tl Rb, ×1, 30.04, +2.3
Cs Tl Rb Rb Cs Tl Cs Cs Tl Rb Tl Rb, ×1, 30.26, +4.4
Cs Rb Cs Rb Rb Rb Cs Cs Tl Tl Tl Tl, ×1, 30.13, +3.6
Cs Rb Cs Rb Cs Rb Rb Cs Tl Tl Tl Tl, ×1, 30.16, +3.4
Cs Rb Rb Cs Cs Rb Cs Rb Tl Tl Tl Tl, ×1, 30.25, +4.4
Cs Rb Rb Rb Tl Cs Cs Cs Tl Rb Tl Tl, ×1, 30.14, +4.7
Cs Tl Rb Rb Cs Cs Cs Rb Tl Tl Tl Rb, ×1, 30.10, +3.6
Tl Cs Rb Rb Cs Cs Cs Rb Tl Rb Tl Tl, ×1, 30.21, +4.3
Rb Tl Cs Rb Cs Rb Cs Cs Tl Rb Tl Tl, ×1, 30.11, +3.5
Rb Rb Rb Tl Cs Cs Cs Cs Tl Rb Tl Tl, ×1, 29.99, +2.4
Rb Rb Rb Cs Cs Cs Cs Rb Tl Tl Tl Tl, ×1, 30.17, +2.9
Rb Rb Rb Cs Cs Tl Cs Cs Tl Rb Tl Tl, ×1, 30.37, +3.7
Rb Rb Cs Rb Cs Cs Rb Cs Tl Tl Tl Tl, ×1, 30.06, +1.9
Rb Cs Rb Cs Rb Cs Cs Rb Tl Tl Tl Tl, ×1, 30.30, +4.7
Rb Cs Rb Cs Cs Cs Rb Rb Tl Tl Tl Tl, ×1, 30.32, +4.4
Rb Rb Cs Rb Rb Cs Cs Cs Tl Tl Tl Tl, ×1, 30.04, +2.1
Cs Rb Rb Rb Cs Rb Cs Cs Tl Tl Tl Tl, ×1, 30.10, +2.0
Cs Tl Rb Tl Cs Cs Cs Rb Tl Rb Tl Rb, ×1, 30.10, +4.7
Cs Rb Cs Tl Rb Cs Cs Tl Tl Rb Tl Rb, ×1, 29.67, +3.8
Cs Rb Tl Rb Cs Rb Cs Cs Tl Rb Tl Tl, ×1, 30.12, +4.0
Cs Cs Rb Rb Cs Rb Rb Cs Tl Tl Tl Tl, ×1, 30.27, +4.1
Cs Cs Rb Rb Rb Rb Cs Cs Tl Tl Tl Tl, ×1, 30.24, +4.3
Cs Tl Cs Rb Rb Cs Cs Rb Tl Tl Tl Rb, ×1, 30.10, +4.5
Cs Cs Rb Rb Cs Rb Cs Rb Tl Tl Tl Tl, ×1, 30.21, +3.1
Rb Rb Rb Tl Cs Cs Cs Cs Tl Tl Tl Rb, ×1, 29.97, +2.1
Cs Rb Cs Tl Cs Rb Cs Rb Tl Rb Tl Tl, ×1, 30.10, +3.6
Rb Rb Cs Rb Cs Tl Cs Cs Tl Rb Tl Tl, ×1, 30.25, +3.1
Rb Rb Rb Cs Cs Cs Rb Cs Tl Tl Tl Tl, ×1, 30.20, +3.3
Rb Cs Cs Rb Rb Cs Cs Rb Tl Tl Tl Tl, ×1, 30.18, +3.9
Rb Cs Cs Rb Cs Cs Rb Rb Tl Tl Tl Tl, ×1, 30.21, +3.8
Rb Rb Rb Cs Rb Cs Cs Cs Tl Tl Tl Tl, ×1, 30.17, +3.6
Cs Rb Tl Rb Cs Rb Cs Cs Tl Tl Tl Rb, ×1, 30.14, +4.6
Rb Rb Cs Rb Cs Cs Cs Rb Tl Tl Tl Tl, ×1, 30.05, +1.3
Cs Rb Cs Rb Cs Rb Cs Rb Tl Tl Tl Tl, ×1, 30.12, +2.1
Tl Rb Rb Rb Cs Cs Cs Cs Tl Rb Tl Tl, ×1, 30.03, +2.8
Rb Tl Rb Cs Cs Rb Cs Cs Tl Rb Tl Tl, ×1, 30.22, +4.7
Rb Rb Tl Rb Cs Cs Cs Cs Tl Tl Tl Rb, ×1, 30.02, +2.3
Rb Cs Tl Rb Rb Cs Cs Cs Tl Tl Tl Rb, ×1, 30.16, +4.1
Rb Rb Cs Tl Rb Cs Cs Cs Tl Tl Tl Rb, ×1, 30.01, +3.6
Rb Cs Rb Rb Cs Cs Cs Rb Tl Tl Tl Tl, ×1, 30.14, +1.9
Rb Rb Cs Tl Cs Cs Cs Rb Tl Rb Tl Tl, ×1, 30.06, +3.3
Rb Cs Tl Rb Cs Cs Cs Rb Tl Rb Tl Tl, ×1, 30.18, +4.0
Rb Rb Cs Cs Cs Tl Cs Rb Tl Rb Tl Tl, ×1, 30.33, +4.4
Rb Cs Tl Rb Cs Rb Cs Cs Tl Tl Tl Rb, ×1, 30.23, +4.5
Cs Rb Cs Rb Cs Tl Rb Cs Tl Rb Tl Tl, ×1, 30.29, +4.7
Cs Tl Rb Rb Cs Rb Cs Cs Tl Tl Tl Rb, ×1, 30.10, +3.8
Rb Cs Rb Rb Cs Cs Cs Tl Tl Rb Tl Tl, ×1, 30.23, +4.0
Cs Rb Cs Rb Rb Cs Cs Rb Tl Tl Tl Tl, ×1, 30.10, +3.0
Cs Rb Cs Rb Cs Cs Rb Rb Tl Tl Tl Tl, ×1, 30.13, +2.9
Rb Tl Rb Tl Cs Cs Cs Cs Tl Rb Tl Rb, ×1, 29.98, +3.8
Rb Rb Cs Cs Cs Rb Rb Cs Tl Tl Tl Tl, ×1, 30.26, +4.4
Rb Tl Cs Rb Cs Cs Rb Cs Tl Tl Tl Rb, ×1, 30.05, +3.4
Cs Cs Rb Rb Cs Cs Rb Rb Tl Tl Tl Tl, ×1, 30.22, +3.7
Cs Rb Cs Tl Cs Cs Rb Rb Tl Rb Tl Tl, ×1, 30.13, +4.5
Cs Rb Rb Rb Cs Tl Cs Cs Tl Rb Tl Tl, ×1, 30.22, +2.9
Rb Cs Rb Tl Cs Rb Cs Cs Tl Tl Tl Rb, ×1, 30.21, +4.6
Cs Rb Rb Rb Cs Cs Cs Rb Tl Tl Tl Tl, ×1, 30.07, +1.7
Rb Cs Rb Rb Tl Cs Cs Cs Tl Tl Tl Rb, ×1, 30.20, +4.5
Cs Rb Tl Rb Cs Cs Cs Rb Tl Rb Tl Tl, ×1, 30.12, +3.9
Rb Cs Cs Rb Cs Rb Cs Rb Tl Tl Tl Tl, ×1, 30.21, +3.4
Cs Tl Cs Rb Cs Rb Cs Rb Tl Rb Tl Tl, ×1, 30.13, +3.7
Rb Tl Rb Rb Cs Cs Cs Cs Tl Tl Tl Rb, ×1, 29.98, +2.0
Rb Rb Rb Cs Cs Rb Cs Cs Tl Tl Tl Tl, ×1, 30.22, +3.1
Rb Tl Tl Rb Cs Cs Cs Cs Tl Rb Tl Rb, ×1, 30.03, +3.9

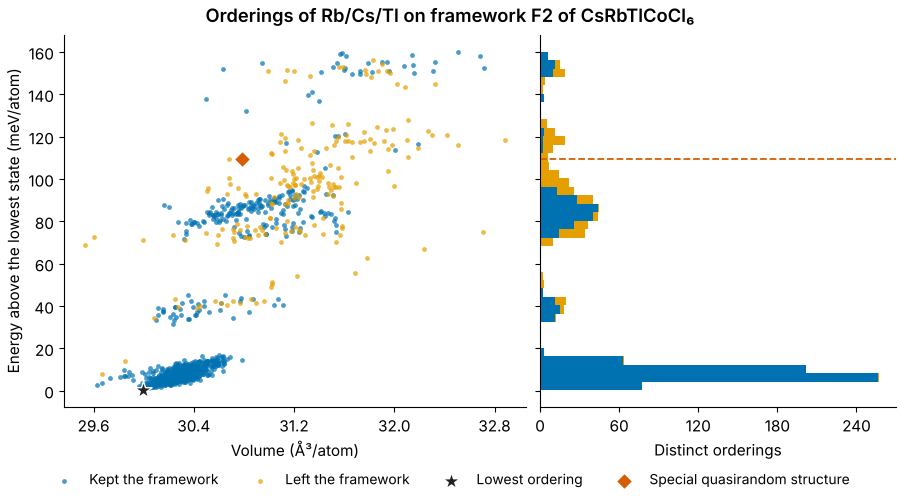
A sample of 1,042 orderings of Rb/Cs/Tl in the 40-atom cell of framework F2, weighted towards low energies, lies from +0.4 to +160.2 meV/atom once relaxed. The special quasirandom structure lies at +109.7. In 194 the atoms left the framework.
